# The electronic properties of each polymorph of Na3Li3In3Ga3Cu4C4

The nominal charges in Na3Li3In3Ga3Cu4C4 are Na +1, Li +1, In +1, Ga +1, Cu +1 and C -4. A search with a learned interatomic potential found its low states, of which a few were chosen to stand for the rest. The states were relaxed in DFT (VASP 6.6.1, r²SCAN+rVV10, PAW, a cutoff of 600 eV, no spin-orbit coupling and no U), keeping their symmetry. They were picked by the potential's energies, as the lowest states of the close polymorphs and of some unlike ones, with samples of the orderings, so some low states are left out. The relaxations used a coarser k-mesh than the final energies and bands. A structure is given by its space group, its conventional cell in Å and degrees, and one atom of each site, with its Wyckoff position and fractional coordinates. Wave vectors and meshes refer to the primitive cell that was calculated, which isn't always the one printed. An atom's neighbours are those within 1.2 times the distance of its nearest, with each distance scaled by the two atoms' covalent radii, and any within the sum of those radii.

The states, with their space group (at a looser tolerance than in the listed structures), their energy in meV per atom above the lowest in DFT and in the learned potential, their volume in Å³/atom, and their r²SCAN+rVV10 gap in eV:
S1 (an ordered state), P1: 0.0, 0.0, 16.71, metal, not fully relaxed
S7 (an ordered state), P1: +0.9, +2.0, 16.79, metal, not fully relaxed
F1-1 (one ordering of polymorph F1), P1: +2.0, +1.0, 16.52, metal, not fully relaxed
F1-15 (an ordered state), P1: +2.2, +2.1, 16.73, metal, not fully relaxed
F1-11 (an ordered state), P1: +2.4, +1.7, 16.52, metal, not fully relaxed
S13 (an ordered state), P1: +3.0, +2.9, 16.75, metal, not fully relaxed
S12 (an ordered state), P1: +3.1, +2.8, 16.87, metal, not fully relaxed
S16 (an ordered state), P1: +3.3, +3.0, 16.70, metal, not fully relaxed
S11 (an ordered state), P1: +3.9, +2.6, 16.87, metal, not fully relaxed
F1-287 (an ordering of polymorph F1), P1: +8.9, +5.2, 16.82, metal, not fully relaxed
F1-534 (an ordering of polymorph F1), P1: +10.4, +8.3, 16.75, metal, not fully relaxed
F1-897 (an ordering of polymorph F1), P1: +17.0, +12.9, 16.84, metal, not fully relaxed
F1-SQS (a special quasirandom structure of polymorph F1), P1: +139.6, +152.2, 17.26, metal, not fully relaxed
DFT failed for 3 more states: 3 didn't converge.

The polymorphs in DFT, with the static energy of the lowest state calculated for each, in meV per atom above the lowest of all and then against the competing mixture:
S1: 0.0, +164.9
S7: +0.9, +165.8
F1: +2.0, +166.9
F1-15: +2.2, +167.0
F1-11: +2.4, +167.2
S13: +3.0, +167.9
S12: +3.1, +167.9
S16: +3.3, +168.2
S11: +3.9, +168.8
In static DFT Na3Li3In3Ga3Cu4C4 lies 164.9 meV/atom above GaCu3, Li3In2, NaIn, Li4Ga3Cu, C and Na3LiIn2, which are DFT's lowest mixture of the solids that the potential put in a mixture at any temperature. With the potential's free energies shifted by DFT, the lowest polymorph with DFT and its free energy above the products in meV per atom are S1 at +148.2 at 100 K, S1 at +141.8 at 300 K, F1 at +134.5 at 450 K, F1 at +125.7 at 600 K and F1 at +106.8 at 900 K. On that basis, at 100, 300 and 450 K Na3Li3In3Ga3Cu4C4 is unstable, and would split into C, GaCu3, Li3In2, Li4Ga3Cu, Na3LiIn2 and NaIn; at 600 K it is unstable, and would split into C, GaCu3, Li3In2, Li4Ga3Cu, Na2In and NaIn; at 900 K it is unstable, and would split into C, Ga4Cu9, Li4Ga3Cu, Li5In4, Na2In and NaIn. The gases considered don't include Na vapour, so the hot values may put the products too high, and the crystal too stable.

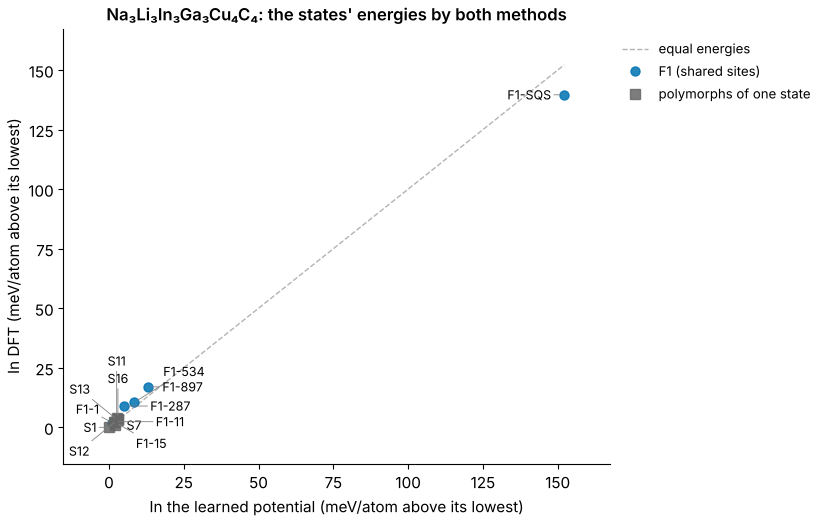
The static energies of the 13 states calculated in r²SCAN+rVV10 against the learned potential's, by polymorph. Both put S1 lowest. After a common shift the two differ by 3.9 meV/atom, as a root mean square.

## Each polymorph's properties

Each polymorph has its own properties, averaged over its own orderings and no others. An ordering's share is the potential's, for all the orderings that it stands for, times the Boltzmann factor of what DFT changes in the energy of its cell. Where one ordering's DFT energy is rough, its polymorph keeps the potential's shares, and DFT moves no weight. An error of 1 meV per atom in a large cell is several kT, so DFT's shares can fall on one ordering by chance, and the average under the potential's own shares follows in brackets. The spread is that over the orderings. The polymorphs' properties are for static structures, with no thermal expansion and no shift of the gap by vibrations.

Polymorph S1, which is taken as one ordered structure:
volume: 16.71 Å³/atom
share that is metallic: 1.00
r²SCAN+rVV10 gap: 0.000 eV
density of states at the Fermi level: 0.135 per eV and atom

Polymorph S7, which is taken as one ordered structure:
volume: 16.79 Å³/atom
share that is metallic: 1.00
r²SCAN+rVV10 gap: 0.000 eV
density of states at the Fermi level: 0.121 per eV and atom

Polymorph F1 at 100 K: F1-1 100%. That is 1.0 effective orderings, and the weights are the potential's.
volume: 16.52 Å³/atom, spread 0.00 (16.52)
share that is metallic: 1.00
r²SCAN+rVV10 gap: 0.000 eV
density of states at the Fermi level: 0.141 per eV and atom

Polymorph F1 at 200 K: F1-1 100%. That is 1.0 effective orderings, and the weights are the potential's.
volume: 16.52 Å³/atom, spread 0.01 (16.52)
share that is metallic: 1.00
r²SCAN+rVV10 gap: 0.000 eV
density of states at the Fermi level: 0.141 per eV and atom, spread 0.001 (0.141)

Polymorph F1 at 300 K: F1-1 99%, F1-287 1.4%. That is 1.0 effective orderings, and the weights are the potential's.
volume: 16.52 Å³/atom, spread 0.04 (16.52)
share that is metallic: 1.00
r²SCAN+rVV10 gap: 0.000 eV
density of states at the Fermi level: 0.141 per eV and atom, spread 0.002 (0.141)

Polymorph F1 at 450 K: F1-1 90%, F1-287 10%. That is 1.2 effective orderings, and the weights are the potential's.
volume: 16.55 Å³/atom, spread 0.09 (16.55)
share that is metallic: 1.00
r²SCAN+rVV10 gap: 0.000 eV
density of states at the Fermi level: 0.142 per eV and atom, spread 0.005 (0.142)

Polymorph F1 at 600 K: F1-1 70%, F1-287 23%, F1-534 5.9%. That is 1.8 effective orderings, and the weights are the potential's.
volume: 16.60 Å³/atom, spread 0.13 (16.60)
share that is metallic: 1.00
r²SCAN+rVV10 gap: 0.000 eV
density of states at the Fermi level: 0.145 per eV and atom, spread 0.008 (0.145)

Polymorph F1 at 750 K: F1-1 47%, F1-287 31%, F1-534 18%, F1-897 4.5%. That is 2.9 effective orderings, and the weights are the potential's.
volume: 16.67 Å³/atom, spread 0.14 (16.67)
share that is metallic: 1.00
r²SCAN+rVV10 gap: 0.000 eV
density of states at the Fermi level: 0.146 per eV and atom, spread 0.009 (0.146)

Polymorph F1 at 900 K: F1-287 30%, F1-534 29%, F1-1 27%, F1-897 14%. That is 3.7 effective orderings, and the weights are the potential's.
volume: 16.72 Å³/atom, spread 0.13 (16.72)
share that is metallic: 1.00
r²SCAN+rVV10 gap: 0.000 eV
density of states at the Fermi level: 0.146 per eV and atom, spread 0.009 (0.146)

Polymorph F1 at 1050 K: F1-534 33%, F1-897 27%, F1-287 24%, F1-1 15%. That is 3.7 effective orderings, and the weights are the potential's.
volume: 16.76 Å³/atom, spread 0.11 (16.76)
share that is metallic: 1.00
r²SCAN+rVV10 gap: 0.000 eV
density of states at the Fermi level: 0.145 per eV and atom, spread 0.008 (0.145)

Polymorph F1 at 1200 K: F1-897 42%, F1-534 32%, F1-287 18%, F1-1 8.3%. That is 3.2 effective orderings, and the weights are the potential's.
volume: 16.78 Å³/atom, spread 0.09 (16.78)
share that is metallic: 1.00
r²SCAN+rVV10 gap: 0.000 eV
density of states at the Fermi level: 0.144 per eV and atom, spread 0.007 (0.144)

Polymorph F1 at 1500 K: F1-897 66%, F1-534 23%, F1-287 8.3%, F1-1 2.6%. That is 2.0 effective orderings, and the weights are the potential's.
volume: 16.81 Å³/atom, spread 0.06 (16.81)
share that is metallic: 1.00
r²SCAN+rVV10 gap: 0.000 eV
density of states at the Fermi level: 0.142 per eV and atom, spread 0.005 (0.142)

Polymorph F1 at 1800 K: F1-897 82%, F1-534 14%, F1-287 3.7%. That is 1.4 effective orderings, and the weights are the potential's.
volume: 16.83 Å³/atom, spread 0.04 (16.83)
share that is metallic: 1.00
r²SCAN+rVV10 gap: 0.000 eV
density of states at the Fermi level: 0.141 per eV and atom, spread 0.004 (0.141)

Polymorph F1-15, which is taken as one ordered structure:
volume: 16.73 Å³/atom
share that is metallic: 1.00
r²SCAN+rVV10 gap: 0.000 eV
density of states at the Fermi level: 0.129 per eV and atom

Polymorph F1-11, which is taken as one ordered structure:
volume: 16.52 Å³/atom
share that is metallic: 1.00
r²SCAN+rVV10 gap: 0.000 eV
density of states at the Fermi level: 0.142 per eV and atom

Polymorph S13, which is taken as one ordered structure:
volume: 16.75 Å³/atom
share that is metallic: 1.00
r²SCAN+rVV10 gap: 0.000 eV
density of states at the Fermi level: 0.138 per eV and atom

Polymorph S12, which is taken as one ordered structure:
volume: 16.87 Å³/atom
share that is metallic: 1.00
r²SCAN+rVV10 gap: 0.000 eV
density of states at the Fermi level: 0.120 per eV and atom

Polymorph S16, which is taken as one ordered structure:
volume: 16.70 Å³/atom
share that is metallic: 1.00
r²SCAN+rVV10 gap: 0.000 eV
density of states at the Fermi level: 0.133 per eV and atom

Polymorph S11, which is taken as one ordered structure:
volume: 16.87 Å³/atom
share that is metallic: 1.00
r²SCAN+rVV10 gap: 0.000 eV
density of states at the Fermi level: 0.140 per eV and atom

The average density of states at the Fermi level of polymorph F1 at 300 K, as each ordering's share times its value:
F1-1: 0.9856 × 0.141 = 0.1386
F1-287: 0.0143 × 0.159 = 0.0023
The sum is 0.1409 over shares of 0.9999, which gives 0.141 per eV and atom.

The average density of states at the Fermi level of polymorph F1 at 900 K, as each ordering's share times its value:
F1-287: 0.3033 × 0.159 = 0.0483
F1-534: 0.2859 × 0.140 = 0.0399
F1-1: 0.2725 × 0.141 = 0.0383
F1-897: 0.1383 × 0.141 = 0.0195
The sum is 0.1460 over shares of 1.0000, which gives 0.146 per eV and atom.

The mean density of states of polymorph F1 at 300 K, per eV and atom, every 0.2 eV from -8 eV, with each ordering's valence top or Fermi level at 0:
0.08 0.15 0.14 0.11 0.11 0.15 0.34 0.35 0.29 0.28 0.26 0.24 0.24 0.24 0.33 0.50 0.65 0.75 0.87 1.11 1.22 1.26 1.23 1.41 1.29 1.24 0.83 0.51 0.36 0.26 0.25 0.26 0.29 0.26 0.26 0.25 0.19 0.16 0.13 0.11 0.15 0.16 0.17 0.18 0.16 0.20 0.24 0.25 0.31 0.32 0.33 0.37 0.39 0.37 0.38 0.36 0.45 0.44 0.39 0.36 0.32 0.31 0.31 0.32 0.29 0.33 0.34 0.37 0.33 0.36 0.35 0.39

The mean density of states of polymorph F1 at 900 K, per eV and atom, every 0.2 eV from -8 eV, with each ordering's valence top or Fermi level at 0:
0.08 0.14 0.12 0.12 0.13 0.19 0.32 0.33 0.26 0.28 0.31 0.23 0.20 0.22 0.33 0.53 0.61 0.74 0.85 1.08 1.21 1.29 1.21 1.34 1.30 1.29 0.90 0.52 0.36 0.29 0.25 0.27 0.27 0.26 0.26 0.25 0.22 0.18 0.14 0.11 0.15 0.16 0.17 0.17 0.18 0.20 0.24 0.27 0.31 0.34 0.33 0.36 0.37 0.38 0.37 0.37 0.41 0.44 0.38 0.35 0.37 0.33 0.32 0.32 0.32 0.33 0.35 0.37 0.33 0.35 0.39

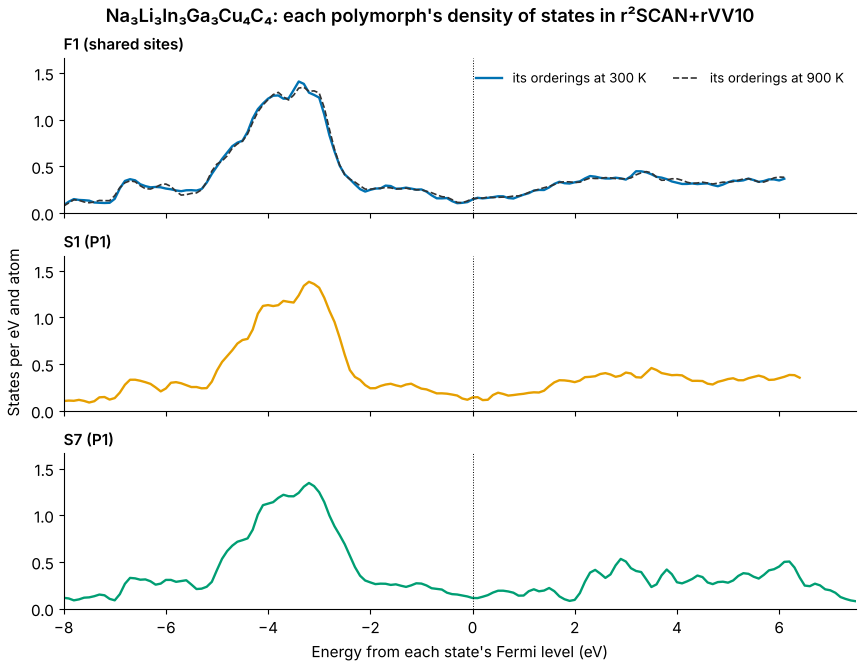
The density of states of F1, S1 and S7, the lowest 3 polymorphs in the potential at 300 K that have DFT. F1 is averaged over its own static orderings, as weighted at 300 and 900 K. Each state's Fermi level is put at 0, and each is smeared by 0.1 eV.
